# Phonon polaritons: LiAgH2O2, polymorph S2

The nominal charges in LiAgH2O2 are Li +1, Ag +1, H +1 and O -2.

The modes are from r²SCAN+rVV10, and the response to a field from r²SCAN, in our DFT code.

Light and a polar vibration of the same frequency mix into a phonon polariton. Its wave vector is k = 2πν√ε(ν), where ε(ν) is ε∞ plus each mode's S/(ν₀² − ν²). The strengths S follow from the Born charges and the modes, and are printed in the log of the infrared spectrum.

With ε∞ of 3.575, 4.387 and 4.111 along x, y and z, and without damping, these give the following. A dash marks a negative permittivity, at which no wave travels. Only the diagonal is used, which is approximate in a crystal of this low symmetry.

| cm⁻¹ | ε xx | ε yy | ε zz | k/2π along x, y, z's fields (cm⁻¹) |
| --- | --- | --- | --- | --- |
| 55.4 | 6.12 | 7.23 | 7.19 | 137 149 149 |
| 110.4 | 6.72 | 10.50 | 27.25 | 286 358 576 |
| 165.4 | 5.69 | 5.96 | 5.19 | 395 404 377 |
| 220.4 | 7.86 | 5.76 | 10.40 | 618 529 711 |
| 275.4 | 6.57 | 7.61 | 5.55 | 706 760 649 |
| 330.4 | 7.62 | 1.08 | 6.74 | 912 343 858 |
| 385.4 | 10.41 | 6.71 | 10.48 | 1243 999 1248 |
| 440.4 | 15.35 | 14.11 | 2.90 | 1725 1654 750 |
| 495.4 | -19.80 | -0.27 | 12.95 | – – 1783 |
| 550.4 | -2.23 | -3.11 | -1.06 | – – – |
| 605.4 | 0.77 | 3.70 | 2.24 | 532 1164 905 |
| 660.4 | 1.95 | 7.41 | 3.18 | 921 1797 1177 |
| 715.4 | 2.55 | 2.15 | 3.37 | 1143 1049 1312 |
| 770.4 | 3.14 | 3.32 | 4.07 | 1366 1404 1554 |
| 825.4 | 3.74 | 3.74 | 4.65 | 1596 1597 1780 |
| 880.4 | 5.25 | 4.03 | 6.49 | 2016 1767 2243 |
| 935.4 | -0.93 | 4.34 | -1.97 | – 1949 – |
| 990.4 | 3.29 | 5.18 | 2.44 | 1796 2254 1546 |
| 1045.4 | -1.56 | 2.24 | 3.07 | – 1563 1833 |
| 1100.4 | 1.99 | 3.59 | 3.35 | 1552 2086 2013 |
| 1155.4 | 2.49 | 3.86 | 3.51 | 1822 2269 2163 |
| 1210.4 | 2.72 | 3.98 | 3.61 | 1996 2416 2300 |
| 1265.4 | 2.87 | 4.07 | 3.69 | 2142 2551 2430 |
| 1320.4 | 2.97 | 4.12 | 3.75 | 2275 2681 2556 |
| 1375.4 | 3.05 | 4.17 | 3.79 | 2401 2808 2678 |
| 1430.4 | 3.11 | 4.20 | 3.83 | 2521 2933 2799 |
| 1485.4 | 3.16 | 4.23 | 3.86 | 2639 3056 2919 |
| 1540.4 | 3.20 | 4.26 | 3.89 | 2755 3179 3037 |
| 1595.4 | 3.23 | 4.28 | 3.91 | 2868 3301 3155 |
| 1650.4 | 3.26 | 4.30 | 3.93 | 2981 3423 3272 |
| 1705.4 | 3.29 | 4.32 | 3.95 | 3092 3544 3388 |
| 1760.4 | 3.31 | 4.33 | 3.96 | 3203 3665 3504 |
| 1815.4 | 3.33 | 4.35 | 3.98 | 3313 3786 3620 |
| 1870.4 | 3.35 | 4.36 | 3.99 | 3422 3906 3736 |
| 1925.4 | 3.36 | 4.37 | 4.00 | 3531 4027 3851 |
| 1980.4 | 3.38 | 4.39 | 4.01 | 3640 4148 3966 |
| 2035.4 | 3.39 | 4.40 | 4.02 | 3748 4269 4081 |
| 2090.4 | 3.40 | 4.41 | 4.03 | 3856 4389 4196 |
| 2145.4 | 3.41 | 4.42 | 4.04 | 3963 4510 4310 |
| 2200.4 | 3.42 | 4.43 | 4.04 | 4071 4632 4425 |
| 2255.4 | 3.43 | 4.44 | 4.05 | 4178 4753 4539 |
| 2310.4 | 3.44 | 4.45 | 4.06 | 4285 4875 4654 |
| 2365.4 | 3.45 | 4.46 | 4.06 | 4392 4998 4769 |
| 2420.4 | 3.45 | 4.48 | 4.07 | 4499 5121 4883 |
| 2475.4 | 3.46 | 4.49 | 4.08 | 4606 5244 4998 |
| 2530.4 | 3.47 | 4.50 | 4.08 | 4712 5368 5113 |
| 2585.4 | 3.47 | 4.52 | 4.09 | 4819 5494 5227 |
| 2640.4 | 3.48 | 4.53 | 4.09 | 4925 5620 5343 |
| 2695.4 | 3.49 | 4.55 | 4.10 | 5032 5749 5458 |
| 2750.4 | 3.49 | 4.57 | 4.11 | 5139 5879 5573 |
| 2805.4 | 3.50 | 4.59 | 4.11 | 5245 6011 5689 |
| 2860.4 | 3.50 | 4.62 | 4.12 | 5352 6147 5806 |
| 2915.4 | 3.51 | 4.65 | 4.13 | 5459 6288 5922 |
| 2970.4 | 3.51 | 4.69 | 4.13 | 5566 6434 6040 |
| 3025.4 | 3.52 | 4.74 | 4.14 | 5674 6590 6158 |
| 3080.4 | 3.52 | 4.81 | 4.15 | 5782 6759 6278 |
| 3135.4 | 3.53 | 4.91 | 4.17 | 5891 6950 6400 |
| 3190.4 | 3.54 | 5.07 | 4.18 | 6003 7182 6524 |
| 3245.4 | 3.55 | 5.34 | 4.20 | 6119 7500 6652 |
| 3300.4 | 3.58 | 5.96 | 4.23 | 6248 8054 6787 |
| 3355.4 | 3.70 | 8.72 | 4.29 | 6457 9908 6954 |
| 3410.4 | 3.32 | -1.30 | 4.21 | 6214 – 6998 |
| 3465.4 | 3.47 | 2.69 | 4.32 | 6458 5684 7206 |
| 3520.4 | 3.51 | 3.42 | 4.46 | 6598 6507 7436 |
| 3575.4 | 3.56 | 3.76 | 4.82 | 6743 6935 7852 |
| 3630.4 | 4.16 | 4.56 | 11.74 | 7406 7752 12439 |
| 3685.4 | 3.42 | 3.77 | 3.14 | 6820 7155 6529 |
| 3740.4 | 3.47 | 3.92 | 3.64 | 6969 7408 7132 |
| 3795.4 | 3.49 | 4.00 | 3.79 | 7088 7590 7389 |
| 3850.4 | 3.50 | 4.05 | 3.87 | 7201 7750 7571 |
| 3905.4 | 3.50 | 4.09 | 3.91 | 7310 7898 7724 |
| 3960.4 | 3.51 | 4.12 | 3.94 | 7418 8039 7863 |
| 4015.4 | 3.51 | 4.14 | 3.96 | 7526 8174 7994 |
| 4070.4 | 3.52 | 4.16 | 3.98 | 7632 8307 8120 |
| 4125.4 | 3.52 | 4.18 | 3.99 | 7738 8436 8243 |
| 4180.4 | 3.52 | 4.20 | 4.00 | 7844 8564 8364 |
| 4235.4 | 3.52 | 4.21 | 4.01 | 7950 8690 8483 |
| 4290.4 | 3.53 | 4.22 | 4.02 | 8055 8814 8601 |
| 4345.4 | 3.53 | 4.23 | 4.02 | 8161 8938 8718 |
| 4400.4 | 3.53 | 4.24 | 4.03 | 8266 9060 8834 |
| 4455.4 | 3.53 | 4.25 | 4.03 | 8371 9182 8950 |
| 4510.4 | 3.53 | 4.25 | 4.04 | 8476 9303 9065 |

Where some of the whole tensor's principal values are negative and others positive the crystal is hyperbolic, and guides light on cones. These are the ranges over which the number of negative values stays the same, leaving out those narrower than 3 cm⁻¹:

| From (cm⁻¹) | To (cm⁻¹) | Signs |
| --- | --- | --- |
| 114 | 118 | one principal value negative |
| 120 | 124 | one principal value negative |
| 126 | 134 | one principal value negative |
| 226 | 231 | one principal value negative |
| 317 | 328 | one principal value negative |
| 408 | 413 | one principal value negative |
| 429 | 434 | one principal value negative |
| 461 | 479 | one principal value negative |
| 479 | 497 | two negative |
| 498 | 514 | one principal value negative |
| 515 | 545 | two negative |
| 546 | 555 | two negative |
| 555 | 593 | one principal value negative |
| 677 | 694 | one principal value negative |
| 909 | 918 | one principal value negative |
| 920 | 959 | one principal value negative |
| 1024 | 1032 | one principal value negative |
| 1033 | 1054 | one principal value negative |
| 3386 | 3417 | one principal value negative |
| 3636 | 3640 | one principal value negative |
| 3642 | 3648 | one principal value negative |

A flat face binds a surface polariton near where ε rises through −1, and a small sphere resonates where it rises through −2. Taking each axis as if it were isotropic, and leaving out crossings that lie within 1 cm⁻¹ of a mode with strength along that axis:

| Axis | ε = −1 (cm⁻¹) | ε = −2 (cm⁻¹) |
| --- | --- | --- |
| x | 144, 227, 396, 511, 566, 909, 935, 1047, 3386 | 144, 227, 396, 511, 553, 909, 932, 1044 |
| y | 133, 195, 327, 492, 553, 690, 1031, 3412, 3641 | 132, 195, 326, 488, 551, 688, 1030, 3408, 3641 |
| z | 122, 229, 397, 412, 434, 551, 910, 939, 3645 | 118, 122, 229, 397, 412, 433, 545, 910, 935, 3644 |

With a break of under 0.5 cm⁻¹ taken as none, the widest band in which ε is under −1 is 514.4–565.5 cm⁻¹ along x, 461.0–491.8 cm⁻¹ along y and 514.4–550.8 cm⁻¹ along z. Such a band can end within 1 cm⁻¹ of a mode, and so at a crossing that the table leaves out.

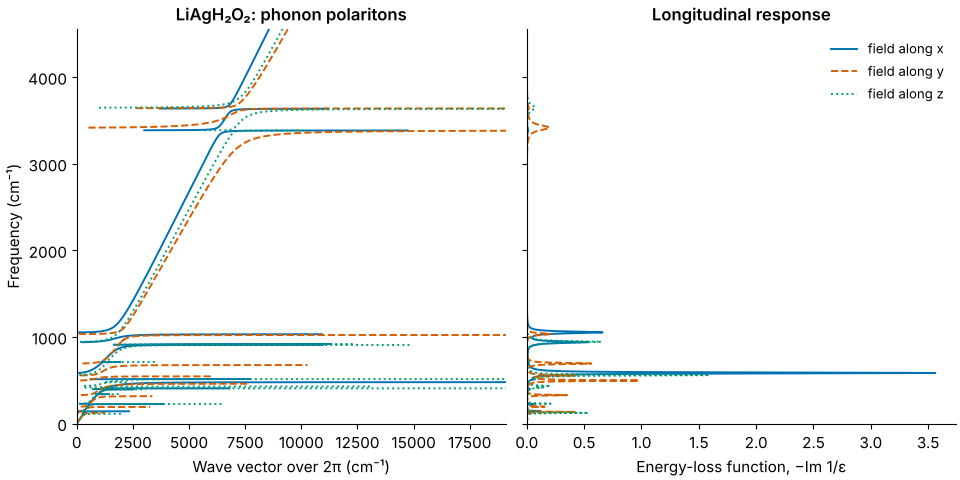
Left: the dispersion of light in polymorph S2 of LiAgH2O2, without damping, for a field along each Cartesian axis. No wave travels where a curve is missing. Right: the energy-loss function with the assumed widths, which peaks at the longitudinal frequencies.

The widest ranges over which it is hyperbolic without a break, on a grid with steps of 0.76 cm⁻¹, are 461–593, 920–959 and 3386–3417 cm⁻¹.
